# The orderings of TbPrHf2F14 on framework F3

The nominal charges in TbPrHf2F14 are Tb +3, Pr +3, Hf +4 and F -1. This lists ways in which its elements can be arranged on one framework, each relaxed, atoms and cell together. These energies come from a learned interatomic potential, not from DFT, and are for static structures at zero pressure.

Framework F3 was taken from state S19. In its cell of 36 atoms, Pr and Tb share sites, which gives 6 arrangements. With the shared sites taken as alike it has space group P21, and 4 symmetry operations map the cell on itself. Symmetry leaves 2 distinct ones, and all were relaxed.

The mean cell, in Å and degrees: a 8.430, b 8.430, c 9.182, α 110.1, β 69.9, γ 93.6
Its other atoms, in fractional coordinates:
Hf 0.851 0.437 0.276
Hf 0.689 0.100 0.723
Hf 0.351 0.938 0.274
Hf 0.189 0.599 0.722
F 0.574 0.542 0.024
F 0.792 0.822 0.971
F 0.685 0.866 0.730
F 0.617 0.435 0.268
F 0.420 0.606 0.742
F 0.861 0.667 0.256
F 0.189 0.830 0.709
F 0.083 0.434 0.288
F 0.757 0.541 0.521
F 0.791 0.005 0.478
F 0.947 0.335 0.030
F 0.587 0.197 0.969
F 0.458 0.063 0.707
F 0.812 0.206 0.292
F 0.073 0.041 0.025
F 0.293 0.322 0.973
F 0.185 0.364 0.728
F 0.116 0.936 0.268
F 0.920 0.109 0.742
F 0.361 0.168 0.254
F 0.687 0.332 0.710
F 0.581 0.935 0.288
F 0.257 0.040 0.519
F 0.292 0.505 0.477
F 0.447 0.834 0.028
F 0.086 0.695 0.967
F 0.957 0.563 0.707
F 0.312 0.706 0.289
The shared sites:
1 0.665 0.633 0.811
2 0.884 0.913 0.185
3 0.165 0.133 0.811
4 0.386 0.414 0.185

Each line gives the elements on the shared sites in that order, the space group before relaxing if it isn't P1, the number of arrangements that symmetry makes the same as this one, the relaxed volume in Å³/atom, and the energy in meV per atom above the lowest state of TbPrHf2F14 that the search found. 

Pr Tb Pr Tb, ×2, 15.88, +7.4
Tb Tb Pr Pr, ×4, 15.95, +7.9

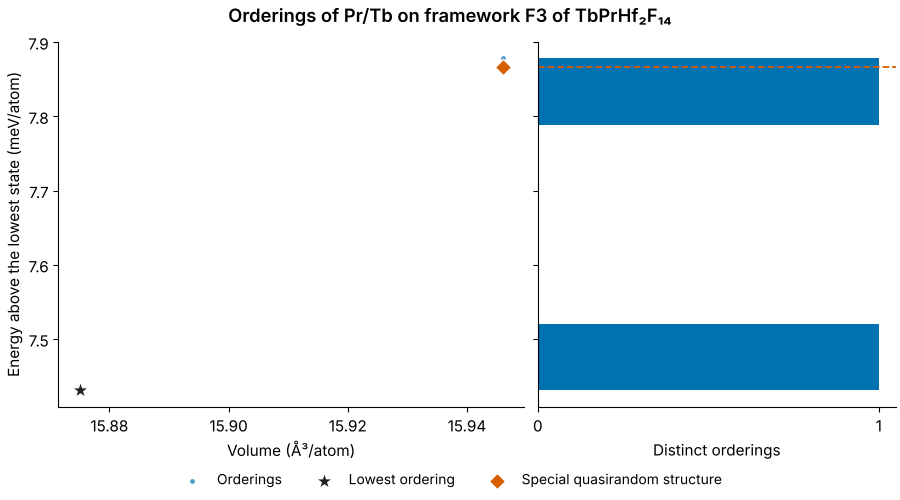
The 2 distinct orderings of Pr/Tb in the 36-atom cell of framework F3 lie from +7.4 to +7.9 meV/atom once relaxed. The special quasirandom structure lies at +7.9. The mean over all arrangements is +7.7.
